# Local structure and the atoms' vibrations: Ba5Eu2Se4O16, polymorph S2

The nominal charges in Ba5Eu2Se4O16 are Ba +2, Eu +3, Se +4 and O -2.

The phonons here are calculated in the learned interatomic potential that was used for the structure search.

Total scattering and X-ray absorption fine structure see distances between atoms, blurred by vibration. Neighbours tend to move together, so the blur is less than their separate motions would give. For two atoms joined by the unit vector d, the mean square relative displacement is σ² = d·U₁·d + d·U₂·d − 2⟨(d·u₁)(d·u₂)⟩, where U is an atom's own mean square displacement and the last term is summed over all the phonons with their phases.

## Polymorph S2

The phonons are the learned potential's, from a supercell of 2268 atoms and a mesh of 8×8×6 wave vectors. Distances are those of its static structure, with no thermal expansion.

### Near contacts

Each row is a set of contacts that symmetry makes equal, in the first shell of its two elements. Two elements are listed if their shortest distance is within 1.25 times the larger of their nearest-neighbour distances. A shell ends at the widest gap in their distances that begins within 1.35 times the shortest. σ² is in Å². The last column is the share of the two atoms' separate motion at 300 K that their moving together removes.

| Pair | Length (Å) | In the primitive cell | σ² at 20 K | σ² at 100 K | σ² at 200 K | σ² at 300 K | σ² at 450 K | σ² at 600 K | Correlation |
| --- | --- | --- | --- | --- | --- | --- | --- | --- | --- |
| Se–O | 1.674 | 2 | 0.0016 | 0.0016 | 0.0016 | 0.0017 | 0.0019 | 0.0021 | 91% |
| Se–O | 1.675 | 2 | 0.0016 | 0.0016 | 0.0016 | 0.0017 | 0.0019 | 0.0021 | 92% |
| Se–O | 1.685 | 2 | 0.0016 | 0.0016 | 0.0016 | 0.0017 | 0.0019 | 0.0023 | 90% |
| Se–O | 1.688 | 2 | 0.0016 | 0.0016 | 0.0017 | 0.0017 | 0.0020 | 0.0023 | 90% |
| Se–O | 1.691 | 2 | 0.0016 | 0.0016 | 0.0017 | 0.0018 | 0.0020 | 0.0023 | 91% |
| Se–O | 1.692 | 2 | 0.0016 | 0.0016 | 0.0017 | 0.0018 | 0.0020 | 0.0023 | 90% |
| Se–O | 1.695 | 2 | 0.0017 | 0.0017 | 0.0017 | 0.0018 | 0.0020 | 0.0023 | 89% |
| Se–O | 1.695 | 2 | 0.0017 | 0.0017 | 0.0017 | 0.0018 | 0.0020 | 0.0024 | 90% |
| Se–O | 1.712 | 2 | 0.0017 | 0.0017 | 0.0018 | 0.0019 | 0.0021 | 0.0025 | 91% |
| Se–O | 1.715 | 2 | 0.0017 | 0.0017 | 0.0018 | 0.0019 | 0.0022 | 0.0025 | 89% |
| Se–O | 1.721 | 2 | 0.0017 | 0.0018 | 0.0018 | 0.0019 | 0.0022 | 0.0026 | 88% |
| Se–O | 1.721 | 2 | 0.0017 | 0.0018 | 0.0018 | 0.0019 | 0.0022 | 0.0026 | 88% |
| Ba–O | 2.668 | 2 | 0.0041 | 0.0049 | 0.0071 | 0.0097 | 0.0138 | 0.0180 | 56% |
| Ba–O | 2.678 | 2 | 0.0043 | 0.0051 | 0.0073 | 0.0100 | 0.0143 | 0.0187 | 54% |
| Ba–O | 2.686 | 2 | 0.0054 | 0.0065 | 0.0097 | 0.0134 | 0.0194 | 0.0255 | 46% |
| Ba–O | 2.697 | 2 | 0.0042 | 0.0050 | 0.0073 | 0.0099 | 0.0142 | 0.0185 | 59% |
| Ba–O | 2.706 | 2 | 0.0046 | 0.0054 | 0.0078 | 0.0107 | 0.0153 | 0.0201 | 67% |
| Ba–O | 2.708 | 2 | 0.0055 | 0.0069 | 0.0105 | 0.0147 | 0.0212 | 0.0279 | 46% |
| Ba–O | 2.720 | 2 | 0.0057 | 0.0071 | 0.0107 | 0.0150 | 0.0217 | 0.0286 | 41% |
| Ba–O | 2.720 | 2 | 0.0054 | 0.0068 | 0.0102 | 0.0142 | 0.0206 | 0.0271 | 44% |
| Ba–O | 2.721 | 2 | 0.0055 | 0.0068 | 0.0102 | 0.0143 | 0.0206 | 0.0272 | 45% |
| Ba–O | 2.723 | 2 | 0.0048 | 0.0056 | 0.0080 | 0.0109 | 0.0156 | 0.0205 | 62% |
| Ba–O | 2.725 | 2 | 0.0048 | 0.0055 | 0.0078 | 0.0107 | 0.0152 | 0.0200 | 60% |
| Ba–O | 2.741 | 2 | 0.0047 | 0.0056 | 0.0083 | 0.0114 | 0.0164 | 0.0216 | 59% |
| Ba–O | 2.746 | 2 | 0.0058 | 0.0071 | 0.0108 | 0.0151 | 0.0219 | 0.0289 | 35% |
| Ba–O | 2.747 | 2 | 0.0050 | 0.0060 | 0.0089 | 0.0123 | 0.0178 | 0.0233 | 57% |
| Ba–O | 2.751 | 2 | 0.0061 | 0.0078 | 0.0122 | 0.0172 | 0.0250 | 0.0330 | 35% |
| Ba–O | 2.762 | 2 | 0.0054 | 0.0066 | 0.0101 | 0.0141 | 0.0205 | 0.0269 | 55% |
| Ba–O | 2.774 | 2 | 0.0047 | 0.0060 | 0.0091 | 0.0126 | 0.0182 | 0.0239 | 45% |
| Ba–O | 2.840 | 2 | 0.0057 | 0.0077 | 0.0121 | 0.0171 | 0.0249 | 0.0329 | 38% |
| Ba–O | 2.840 | 2 | 0.0069 | 0.0097 | 0.0157 | 0.0225 | 0.0330 | 0.0436 | 24% |
| Ba–O | 2.844 | 2 | 0.0057 | 0.0073 | 0.0114 | 0.0160 | 0.0233 | 0.0307 | 40% |
| Ba–O | 2.868 | 2 | 0.0062 | 0.0080 | 0.0127 | 0.0179 | 0.0261 | 0.0345 | 45% |
| Ba–O | 2.874 | 2 | 0.0060 | 0.0079 | 0.0124 | 0.0176 | 0.0256 | 0.0338 | 33% |
| Ba–O | 2.876 | 2 | 0.0062 | 0.0088 | 0.0142 | 0.0203 | 0.0297 | 0.0392 | 30% |
| Ba–O | 2.884 | 2 | 0.0059 | 0.0081 | 0.0131 | 0.0185 | 0.0271 | 0.0357 | 40% |
| Ba–O | 2.885 | 2 | 0.0062 | 0.0086 | 0.0138 | 0.0196 | 0.0287 | 0.0379 | 40% |
| Ba–O | 2.913 | 2 | 0.0064 | 0.0091 | 0.0149 | 0.0212 | 0.0311 | 0.0411 | 37% |
| Ba–O | 2.952 | 2 | 0.0069 | 0.0102 | 0.0170 | 0.0245 | 0.0360 | 0.0476 | 26% |
| Ba–O | 2.952 | 2 | 0.0072 | 0.0114 | 0.0195 | 0.0282 | 0.0415 | 0.0550 | 15% |
| Ba–O | 2.960 | 2 | 0.0070 | 0.0100 | 0.0165 | 0.0237 | 0.0348 | 0.0461 | 25% |
| Ba–O | 2.967 | 2 | 0.0072 | 0.0102 | 0.0169 | 0.0243 | 0.0356 | 0.0472 | 30% |
| Ba–O | 3.002 | 2 | 0.0073 | 0.0114 | 0.0194 | 0.0280 | 0.0412 | 0.0546 | 18% |
| Ba–O | 3.017 | 2 | 0.0077 | 0.0127 | 0.0220 | 0.0319 | 0.0471 | 0.0625 | 17% |
| Ba–O | 3.033 | 2 | 0.0086 | 0.0152 | 0.0270 | 0.0394 | 0.0583 | 0.0774 | 2% |
| Ba–O | 3.041 | 2 | 0.0074 | 0.0111 | 0.0189 | 0.0272 | 0.0401 | 0.0531 | 14% |
| Ba–O | 3.053 | 2 | 0.0078 | 0.0125 | 0.0213 | 0.0309 | 0.0455 | 0.0603 | −5% |
| Ba–O | 3.123 | 2 | 0.0072 | 0.0111 | 0.0186 | 0.0268 | 0.0395 | 0.0522 | −4% |
| Ba–O | 3.133 | 2 | 0.0077 | 0.0118 | 0.0201 | 0.0290 | 0.0427 | 0.0566 | 12% |
| Ba–O | 3.138 | 2 | 0.0069 | 0.0103 | 0.0172 | 0.0246 | 0.0362 | 0.0479 | −4% |
| Ba–O | 3.148 | 2 | 0.0068 | 0.0106 | 0.0178 | 0.0256 | 0.0377 | 0.0499 | 8% |
| Ba–O | 3.187 | 2 | 0.0075 | 0.0128 | 0.0222 | 0.0322 | 0.0475 | 0.0630 | −6% |
| Ba–O | 3.242 | 2 | 0.0080 | 0.0143 | 0.0252 | 0.0367 | 0.0542 | 0.0720 | −2% |
| Ba–O | 3.288 | 2 | 0.0078 | 0.0123 | 0.0210 | 0.0304 | 0.0449 | 0.0595 | 2% |
| Ba–O | 3.297 | 2 | 0.0084 | 0.0150 | 0.0266 | 0.0388 | 0.0575 | 0.0763 | −9% |
| Ba–O | 3.351 | 2 | 0.0076 | 0.0134 | 0.0233 | 0.0338 | 0.0499 | 0.0662 | −13% |
| Ba–O | 3.406 | 2 | 0.0087 | 0.0158 | 0.0282 | 0.0412 | 0.0610 | 0.0810 | −11% |
| Ba–O | 3.421 | 2 | 0.0088 | 0.0166 | 0.0297 | 0.0435 | 0.0645 | 0.0856 | −14% |
| Ba–O | 3.453 | 2 | 0.0083 | 0.0154 | 0.0275 | 0.0402 | 0.0595 | 0.0790 | −12% |
| Ba–O | 3.465 | 2 | 0.0070 | 0.0112 | 0.0192 | 0.0277 | 0.0408 | 0.0541 | 2% |
| Ba–O | 3.495 | 2 | 0.0075 | 0.0128 | 0.0221 | 0.0320 | 0.0472 | 0.0626 | −12% |
| Ba–O | 3.511 | 2 | 0.0069 | 0.0111 | 0.0187 | 0.0270 | 0.0397 | 0.0526 | −5% |
| Eu–O | 2.249 | 2 | 0.0028 | 0.0030 | 0.0036 | 0.0044 | 0.0059 | 0.0076 | 60% |
| Eu–O | 2.261 | 2 | 0.0029 | 0.0031 | 0.0037 | 0.0046 | 0.0062 | 0.0079 | 59% |
| Eu–O | 2.269 | 2 | 0.0029 | 0.0031 | 0.0037 | 0.0046 | 0.0063 | 0.0080 | 56% |
| Eu–O | 2.275 | 2 | 0.0029 | 0.0031 | 0.0038 | 0.0048 | 0.0065 | 0.0083 | 55% |
| Eu–O | 2.278 | 2 | 0.0030 | 0.0032 | 0.0038 | 0.0048 | 0.0065 | 0.0084 | 55% |
| Eu–O | 2.296 | 2 | 0.0032 | 0.0034 | 0.0043 | 0.0054 | 0.0074 | 0.0096 | 54% |
| Eu–O | 2.323 | 2 | 0.0031 | 0.0034 | 0.0042 | 0.0054 | 0.0073 | 0.0095 | 50% |
| Eu–O | 2.334 | 2 | 0.0033 | 0.0036 | 0.0046 | 0.0060 | 0.0083 | 0.0107 | 50% |
| Eu–O | 2.356 | 2 | 0.0028 | 0.0031 | 0.0041 | 0.0054 | 0.0074 | 0.0095 | 64% |
| Eu–O | 2.366 | 2 | 0.0031 | 0.0033 | 0.0043 | 0.0055 | 0.0076 | 0.0097 | 68% |
| Eu–O | 2.371 | 2 | 0.0028 | 0.0032 | 0.0043 | 0.0057 | 0.0079 | 0.0102 | 61% |
| Eu–O | 2.377 | 2 | 0.0031 | 0.0034 | 0.0044 | 0.0058 | 0.0080 | 0.0103 | 65% |

Where a shell is narrow, a measurement sees its thermal σ² and the static variance of its lengths added together. By kind, and split at any gap of over 0.2 Å, these are:

| Pair | Contacts in the primitive cell | Mean length (Å) | Static variance (Å²) | Thermal σ² at 20 K (Å²) | At 300 K | Range of lengths (Å) | Range of σ² at 300 K |
| --- | --- | --- | --- | --- | --- | --- | --- |
| Se–O | 24 | 1.697 | 0.0003 | 0.0017 | 0.0018 | 1.674 to 1.721 | 0.0017 to 0.0019 |
| Ba–O | 100 | 2.975 | 0.0640 | 0.0065 | 0.0227 | 2.668 to 3.511 | 0.0097 to 0.0435 |
| Eu–O | 24 | 2.313 | 0.0020 | 0.0030 | 0.0052 | 2.249 to 2.377 | 0.0044 to 0.0060 |

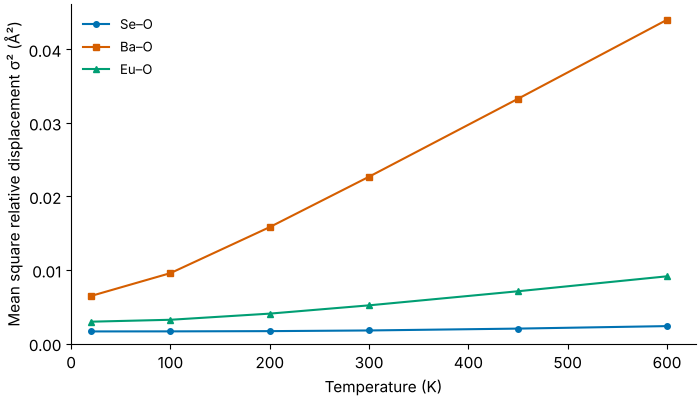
The mean σ² of each kind of near contact in S2. A stiff bond has a small value that rises slowly.

### Pair distribution

Every pair within 13.5 Å adds a Gaussian of variance σ² at its distance. With ρᵢⱼ(r) the pairs of two elements per Å and per atom, each counted from both of its atoms, ρ the atoms per Å³ and w an element's weight, G(r) = Σ wᵢ·wⱼ·ρᵢⱼ(r)/(⟨w⟩²·r) − 4πr·ρ. Here ρ = 1/17.707. For X-rays w is taken as the atomic number, and for neutrons it is the natural element's scattering length in pymatgen's table. At 300 K, in 1/Å²:

| r (Å) | X-rays | neutrons |
| --- | --- | --- |
| 1.20 | −0.85 | −0.85 |
| 1.30 | −0.92 | −0.92 |
| 1.40 | −0.99 | −0.99 |
| 1.50 | −1.06 | −1.06 |
| 1.60 | −0.93 | −0.55 |
| 1.70 | 0.82 | 4.52 |
| 1.80 | −1.13 | −0.86 |
| 1.90 | −1.35 | −1.35 |
| 2.00 | −1.42 | −1.42 |
| 2.10 | −1.44 | −1.42 |
| 2.20 | −0.88 | −0.62 |
| 2.30 | −0.18 | 0.37 |
| 2.40 | −0.85 | −0.50 |
| 2.50 | −1.35 | −0.74 |
| 2.60 | −0.82 | 0.73 |
| 2.70 | −0.23 | 0.78 |
| 2.80 | −0.16 | 0.64 |
| 2.90 | −0.47 | 0.68 |
| 3.00 | −0.88 | 0.47 |
| 3.10 | −1.22 | 0.31 |
| 3.20 | −1.45 | 0.23 |
| 3.30 | −1.62 | −0.13 |
| 3.40 | −1.45 | −0.61 |
| 3.50 | 0.46 | −0.50 |
| 3.60 | 4.88 | 0.31 |
| 3.70 | 7.09 | 0.60 |
| 3.80 | 5.08 | 0.08 |
| 3.90 | 3.25 | −0.34 |
| 4.00 | 2.04 | −0.68 |
| 4.10 | 0.05 | −1.18 |
| 4.20 | −1.33 | −1.41 |
| 4.30 | −0.96 | −0.94 |
| 4.40 | 0.81 | 0.23 |
| 4.50 | 1.93 | 1.42 |
| 4.60 | 1.19 | 1.67 |
| 4.70 | −0.37 | 1.03 |
| 4.80 | −1.34 | 0.31 |
| 4.90 | −1.80 | −0.06 |
| 5.00 | −1.92 | −0.07 |
| 5.10 | −1.93 | 0.03 |
| 5.20 | −1.93 | 0.08 |
| 5.30 | −1.93 | 0.06 |
| 5.40 | −2.02 | −0.13 |
| 5.50 | −2.17 | −0.44 |
| 5.60 | −2.07 | −0.70 |
| 5.70 | −1.30 | −0.68 |
| 5.80 | −0.14 | −0.42 |
| 5.90 | 0.58 | −0.09 |
| 6.00 | 0.81 | 0.31 |
| 6.10 | 0.83 | 0.64 |
| 6.20 | 0.65 | 0.70 |
| 6.30 | 0.91 | 0.73 |
| 6.40 | 0.68 | 0.53 |
| 6.50 | −0.15 | 0.04 |
| 6.60 | 0.17 | −0.02 |
| 6.70 | 0.90 | 0.11 |
| 6.80 | 0.53 | −0.13 |
| 6.90 | −0.88 | −0.72 |
| 7.00 | −1.62 | −1.18 |
| 7.10 | −0.42 | −1.04 |
| 7.20 | 2.69 | −0.25 |
| 7.30 | 5.63 | 0.76 |
| 7.40 | 6.16 | 1.42 |
| 7.50 | 4.60 | 1.46 |
| 7.60 | 2.19 | 0.94 |
| 7.70 | −0.17 | 0.21 |
| 7.80 | −1.75 | −0.29 |
| 7.90 | −2.35 | −0.44 |
| 8.00 | −2.57 | −0.58 |

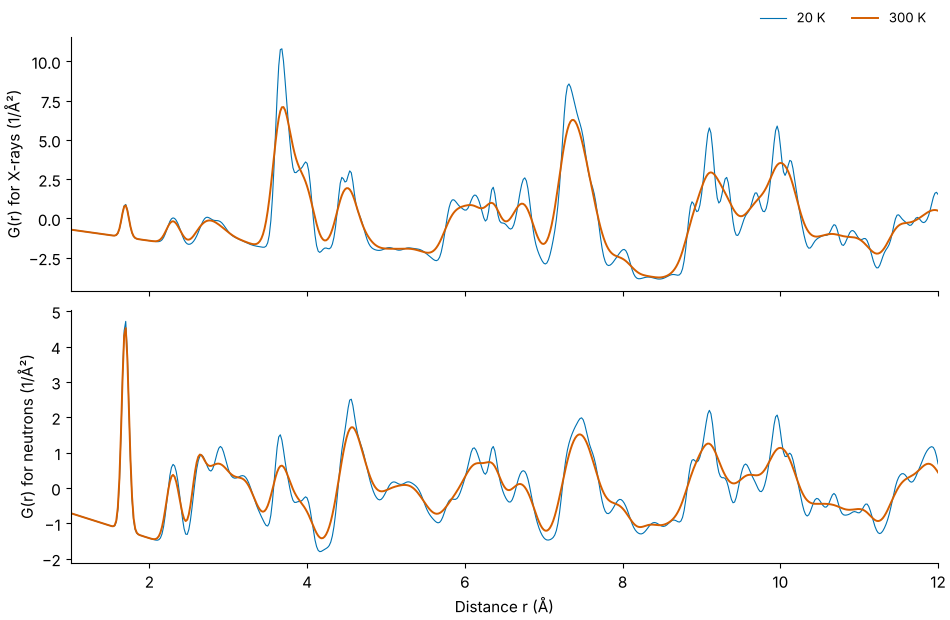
The reduced pair distribution function of S2 at 20 and 300 K, weighted for X-rays and for neutrons. The peaks' widths come from harmonic vibration alone, with no instrument's blur.

### Kinetic energies and isotopes

An atom's kinetic energy K is half of its share of every mode's energy, and its mean force constant is its mass times its mean square angular frequency. K exceeds the classical 3kT/2 by an amount that, when hot, goes as the force constant over the mass, so among one element's sites the stiffest draws the heavy isotopes most. Modes too soft to count elsewhere are given their classical energy here. For a nominal isotope one unit heavier than the element's mean mass m, whether or not it has one, ln β = (K/kT − 3/2)/(m + 1), to first order in the mass. For the first site below at 300 K that is (46.283/25.852 − 1.5)/(16.00 + 1) = 17.08×10⁻³. Between two phases at equilibrium the difference of their 1000 ln β is the vibrational part of the fractionation, per thousand. In the heaviest elements the nucleus's size matters more.

| Element | Atoms | Nearest neighbour (Å) | K at 20 K (meV) | K at 300 K | K at 600 K | Force constant (N/m) | 1000 ln β at 300 K | At 600 K |
| --- | --- | --- | --- | --- | --- | --- | --- | --- |
| O | 2 | 2.296 | 28.294 | 46.283 | 81.483 | 101 | 17.08 | 4.47 |
| O | 2 | 2.278 | 29.126 | 46.745 | 81.739 | 108 | 18.13 | 4.76 |
| O | 2 | 1.715 | 38.658 | 53.698 | 85.842 | 219 | 33.95 | 9.43 |
| O | 2 | 1.712 | 39.243 | 54.034 | 86.027 | 224 | 34.72 | 9.64 |
| O | 2 | 1.721 | 36.032 | 52.652 | 85.278 | 204 | 31.57 | 8.79 |
| O | 2 | 1.721 | 36.812 | 52.902 | 85.405 | 208 | 32.14 | 8.93 |
| O | 2 | 1.691 | 37.917 | 53.745 | 85.935 | 222 | 34.06 | 9.53 |
| O | 2 | 1.675 | 38.602 | 54.321 | 86.311 | 233 | 35.37 | 9.96 |
| O | 2 | 1.674 | 39.123 | 54.496 | 86.407 | 236 | 35.77 | 10.07 |
| O | 2 | 1.692 | 37.765 | 53.712 | 85.919 | 222 | 33.98 | 9.52 |
| O | 2 | 1.695 | 37.692 | 53.402 | 85.714 | 216 | 33.28 | 9.28 |
| O | 2 | 1.685 | 36.730 | 53.453 | 85.813 | 220 | 33.39 | 9.39 |
| O | 2 | 1.688 | 36.953 | 53.497 | 85.823 | 220 | 33.49 | 9.41 |
| O | 2 | 1.695 | 37.164 | 53.216 | 85.616 | 214 | 32.85 | 9.17 |
| O | 2 | 2.249 | 30.323 | 47.455 | 82.135 | 118 | 19.75 | 5.21 |
| O | 2 | 2.261 | 29.316 | 47.016 | 81.898 | 112 | 18.75 | 4.94 |
| Se | 2 | 1.688 | 24.657 | 46.929 | 82.076 | 590 | 3.94 | 1.09 |
| Se | 2 | 1.685 | 24.548 | 46.946 | 82.090 | 592 | 3.95 | 1.10 |
| Se | 2 | 1.674 | 25.033 | 47.179 | 82.228 | 611 | 4.06 | 1.13 |
| Se | 2 | 1.675 | 24.861 | 47.157 | 82.218 | 610 | 4.05 | 1.13 |
| Ba | 2 | 2.706 | 8.796 | 39.607 | 77.975 | 92 | 0.23 | 0.06 |
| Ba | 2 | 2.686 | 9.153 | 39.637 | 77.990 | 95 | 0.24 | 0.06 |
| Ba | 2 | 2.697 | 9.061 | 39.625 | 77.984 | 94 | 0.24 | 0.06 |
| Ba | 2 | 2.708 | 8.758 | 39.602 | 77.973 | 91 | 0.23 | 0.06 |
| Ba | 2 | 2.668 | 9.182 | 39.648 | 77.996 | 96 | 0.24 | 0.06 |
| Eu | 2 | 2.269 | 13.464 | 40.659 | 78.513 | 232 | 0.48 | 0.12 |
| Eu | 2 | 2.249 | 13.771 | 40.725 | 78.547 | 240 | 0.49 | 0.13 |

## Limits

As a test, six supercells were drawn from the harmonic phonons' own distribution of displacements, with zero-point motion. This is the rms force that the harmonic constants miss in them, as a share of the whole, at the first of 100, 300 and 600 K where it passes 40%. The test's supercell is smaller than the phonons', and has harmonic constants of its own. A large share need not shift an element's mean frequency much.

| T (K) | All atoms of S2 | O | Se | Ba | Eu |
| --- | --- | --- | --- | --- | --- |
| 600 | 40% | 43% | 35% | 45% | 28% |

The motion is harmonic, so the peaks are symmetric. These values have no error bar of their own. The potential has no spins, so magnetic order, its heat capacity and its coupling to the lattice are left out. In S2 40% of the rms force at 600 K isn't harmonic, so its values at that temperature and above are rough. No separate long-range electric term is added to the phonons, so the splitting of longitudinal from transverse optical modes is missing at Γ and rough near it. The Ba–O shell has no clear end, as the next distance after 3.511 Å is 3.635 Å. Neutrons are strongly absorbed by natural Eu, and that absorption is left out.
